# Work function: SrCuHg3Au2I12, polymorph S514

The slabs' levels are VASP's, in r²SCAN+rVV10.

The nominal charges in SrCuHg3Au2I12 are Sr +2, Cu +2, Hg +2, Au +1 and I -1.

## Set-up

The slabs are cut from polymorph S514, as DFT relaxed it. The slabs are those of the surface energies, with the same indices.

As it is calculated here, without spin or U, the crystal is a metal, so it has a work function and no band edges. That is the energy from the Fermi level to the vacuum just outside a face.

## The (012) face

The slab has 38 atoms in 2 repeats of the crystal, and as cut is 11.1 Å thick. No thicker one was run in DFT.

This is VASP's electrostatic energy of an electron, averaged over planes, on the slab's own zero. Each pair is a height above the slab's middle in Å and the energy in eV.

```
−12.77 4.326; −12.27 4.326; −11.77 4.326; −11.27 4.326; −10.77 4.326; −10.27 4.326; −9.77 4.326; −9.27 4.325; −8.77 4.324; −8.27 4.318; −7.77 4.291; −7.27 4.169; −6.77 3.613; −6.27 0.870; −5.77 −5.843; −5.27 −9.542; −4.77 −6.457; −4.27 −3.572; −3.77 −4.992; −3.27 −5.477; −2.77 −3.622; −2.27 −6.328; −1.77 −9.866; −1.27 −6.589; −0.77 0.239; −0.27 3.290; 0.23 3.222; 0.73 −0.353; 1.23 −7.033; 1.73 −9.460; 2.23 −5.455; 2.73 −3.488; 3.23 −5.346; 3.73 −5.161; 4.23 −3.709; 4.73 −7.316; 5.23 −9.830; 5.73 −5.121; 6.23 1.266; 6.73 3.692; 7.23 4.205; 7.73 4.320; 8.23 4.343; 8.73 4.348; 9.23 4.348; 9.73 4.348; 10.23 4.348; 10.73 4.347; 11.23 4.347; 11.73 4.347; 12.23 4.347; 12.73 4.347
```

The vacuum level, read 1.5 Å from the cell's edge, is 4.326 eV below the slab and 4.347 above it. It changes by 0.000 eV over the next 0.7 Å inward.

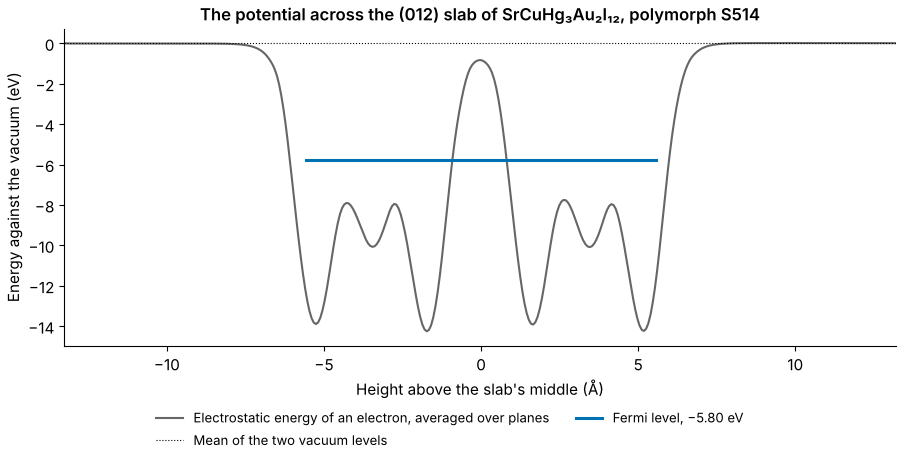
The potential across the (012) slab in r²SCAN+rVV10, with its Fermi level.

At each point of the relaxation the driver returned the mean vacuum level and the Fermi level, in eV.

| Point | Vacuum | Fermi level | Difference |
| --- | --- | --- | --- |
| 1 | 4.335 | −1.469 | 5.804 |
| 2 | 4.337 | −1.460 | 5.797 |

```
 E-fermi :  -1.4602     XC(G=0):  -4.8228     alpha+bet : -4.3516
```

The slab's Fermi level is −1.460 eV, so its work function is 5.79 and 5.81 eV below and above.

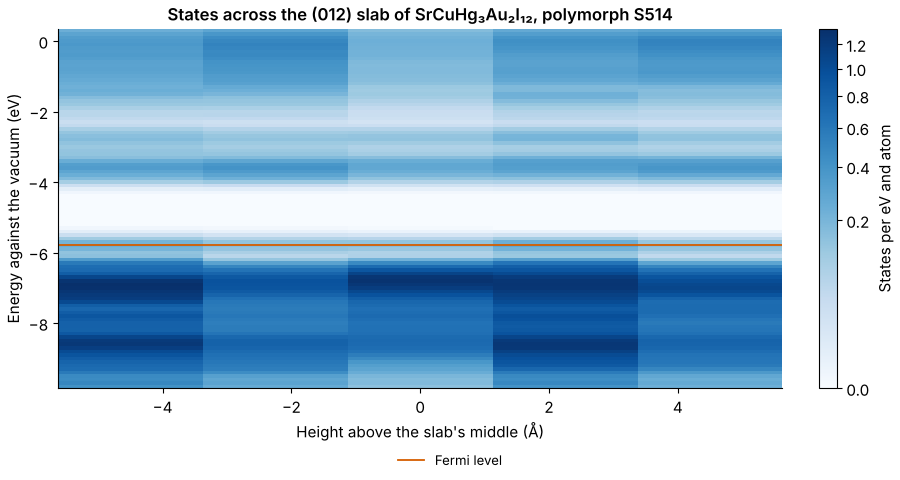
The density of states in slices across the (012) slab in r²SCAN+rVV10, counting only what lies within the atoms' spheres, with each atom shared between its two nearest slices. It comes from a 11×2×1 mesh with each level broadened by a Gaussian of 0.1 eV, so edges are blurred and a wide band can show false dips. The colour scale is stretched at its low end, so that faint states show.

## The (010) face

The slab has 38 atoms in 2 repeats of the crystal, and as cut is 16.5 Å thick. No thicker one was run in DFT.

This is VASP's electrostatic energy of an electron, averaged over planes, on the slab's own zero. Each pair is a height above the slab's middle in Å and the energy in eV.

```
−15.47 4.441; −14.97 4.441; −14.47 4.441; −13.97 4.441; −13.47 4.441; −12.97 4.441; −12.47 4.441; −11.97 4.441; −11.47 4.441; −10.97 4.439; −10.47 4.431; −9.97 4.393; −9.47 4.224; −8.97 3.423; −8.47 0.964; −7.97 −2.066; −7.47 −2.437; −6.97 −1.818; −6.47 −3.147; −5.97 −4.981; −5.47 −4.321; −4.97 −3.950; −4.47 −3.972; −3.97 −4.054; −3.47 −3.763; −2.97 −5.085; −2.47 −5.256; −1.97 −3.193; −1.47 −1.505; −0.97 −2.484; −0.47 −4.806; 0.03 −6.959; 0.53 −5.425; 1.03 −3.357; 1.53 −3.610; 2.03 −4.426; 2.53 −4.618; 3.03 −5.307; 3.53 −4.886; 4.03 −4.189; 4.53 −4.350; 5.03 −5.147; 5.53 −4.601; 6.03 −2.699; 6.53 −1.141; 7.03 −1.341; 7.53 −0.697; 8.03 0.221; 8.53 0.885; 9.03 2.411; 9.53 3.627; 10.03 3.859; 10.53 3.911; 11.03 3.922; 11.53 3.924; 12.03 3.924; 12.53 3.924; 13.03 3.924; 13.53 3.923; 14.03 3.923; 14.53 3.923; 15.03 3.923; 15.53 3.923
```

The vacuum level, read 1.5 Å from the cell's edge, is 4.441 eV below the slab and 3.923 above it. It changes by 0.000 eV over the next 0.7 Å inward.

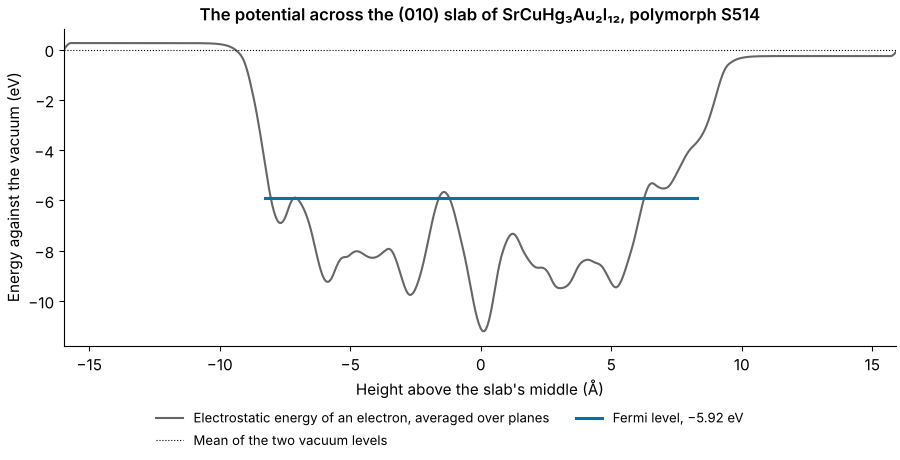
The potential across the (010) slab in r²SCAN+rVV10, with its Fermi level. The step at the cell's edge is the dipole correction.

At each point of the relaxation the driver returned the mean vacuum level and the Fermi level, in eV.

| Point | Vacuum | Fermi level | Difference |
| --- | --- | --- | --- |
| 1 | 4.192 | −1.768 | 5.960 |
| 2 | 4.182 | −1.739 | 5.921 |

```
 E-fermi :  -1.7394     XC(G=0):  -4.6483     alpha+bet : -4.1872
```

The slab's Fermi level is −1.739 eV, so its work function is 6.18 and 5.66 eV below and above.

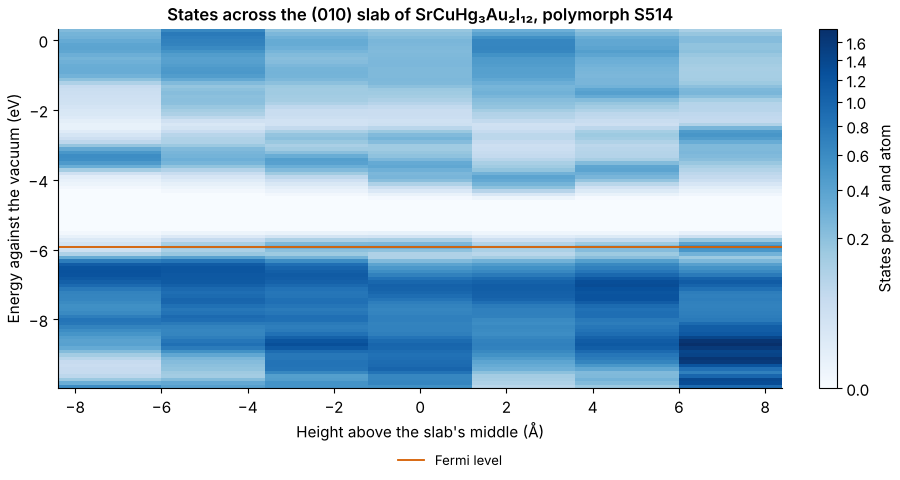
The density of states in slices across the (010) slab in r²SCAN+rVV10, counting only what lies within the atoms' spheres, with each atom shared between its two nearest slices. It comes from a 11×3×1 mesh with each level broadened by a Gaussian of 0.1 eV, so edges are blurred and a wide band can show false dips. The colour scale is stretched at its low end, so that faint states show.

## The (001) face

The slab has 19 atoms in 1 repeat of the crystal, and as cut is 20.8 Å thick. No thicker one was run in DFT.

This is VASP's electrostatic energy of an electron, averaged over planes, on the slab's own zero. Each pair is a height above the slab's middle in Å and the energy in eV.

```
−17.61 4.488; −17.11 4.488; −16.61 4.488; −16.11 4.488; −15.61 4.488; −15.11 4.488; −14.61 4.488; −14.11 4.488; −13.61 4.486; −13.11 4.482; −12.61 4.461; −12.11 4.367; −11.61 3.934; −11.11 1.669; −10.61 −2.108; −10.11 −2.108; −9.61 1.264; −9.11 1.634; −8.61 −0.824; −8.11 −1.310; −7.61 −1.674; −7.11 −6.749; −6.61 −9.281; −6.11 −4.766; −5.61 −1.152; −5.11 −1.760; −4.61 −1.493; −4.11 −3.908; −3.61 −8.855; −3.11 −8.348; −2.61 −4.555; −2.11 −1.744; −1.61 0.644; −1.11 0.396; −0.61 −8.834; −0.11 −15.309; 0.39 −9.498; 0.89 −0.572; 1.39 0.767; 1.89 0.819; 2.39 −2.992; 2.89 −8.996; 3.39 −8.370; 3.89 −3.125; 4.39 −1.544; 4.89 −1.212; 5.39 −1.299; 5.89 −3.720; 6.39 −5.797; 6.89 −4.982; 7.39 −2.891; 7.89 −1.230; 8.39 −0.368; 8.89 2.046; 9.39 1.592; 9.89 −1.637; 10.39 −1.288; 10.89 2.622; 11.39 4.644; 11.89 5.034; 12.39 5.118; 12.89 5.135; 13.39 5.138; 13.89 5.138; 14.39 5.137; 14.89 5.136; 15.39 5.135; 15.89 5.135; 16.39 5.134; 16.89 5.134; 17.39 5.133
```

The vacuum level, read 1.5 Å from the cell's edge, is 4.488 eV below the slab and 5.134 above it. It changes by 0.001 eV over the next 0.7 Å inward.

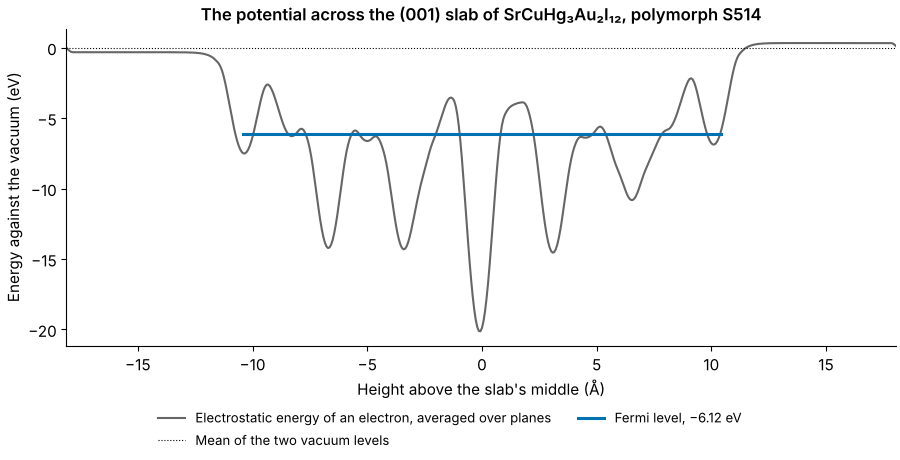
The potential across the (001) slab in r²SCAN+rVV10, with its Fermi level. The step at the cell's edge is the dipole correction.

At each point of the relaxation the driver returned the mean vacuum level and the Fermi level, in eV.

| Point | Vacuum | Fermi level | Difference |
| --- | --- | --- | --- |
| 1 | 4.852 | −1.370 | 6.222 |
| 2 | 4.811 | −1.313 | 6.124 |

```
 E-fermi :  -1.3134     XC(G=0):  -5.2005     alpha+bet : -4.6675
```

The slab's Fermi level is −1.313 eV, so its work function is 5.80 and 6.45 eV below and above.

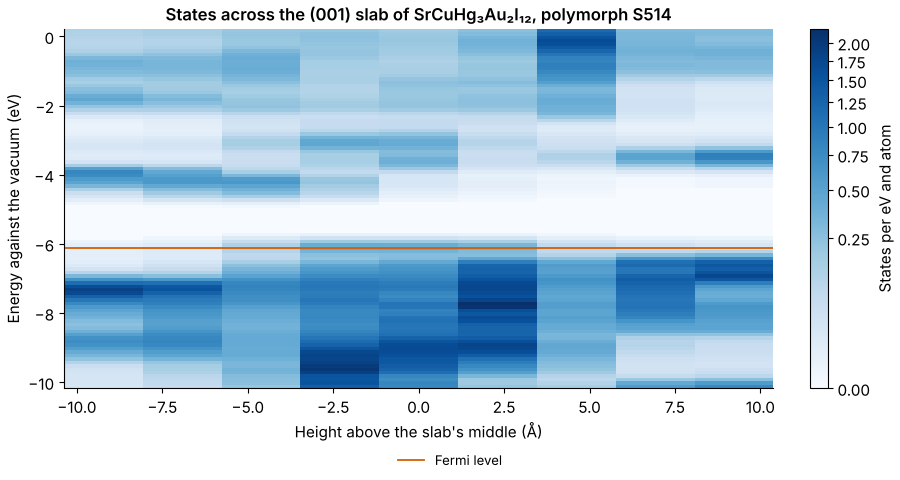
The density of states in slices across the (001) slab in r²SCAN+rVV10, counting only what lies within the atoms' spheres, with each atom shared between its two nearest slices. It comes from a 12×6×1 mesh with each level broadened by a Gaussian of 0.1 eV, so edges are blurred and a wide band can show false dips. The colour scale is stretched at its low end, so that faint states show.

## The (114) face

The slab has 76 atoms in 4 repeats of the crystal, and as cut is 11.9 Å thick. No thicker one was run in DFT.

This is VASP's electrostatic energy of an electron, averaged over planes, on the slab's own zero. Each pair is a height above the slab's middle in Å and the energy in eV.

```
−13.16 3.608; −12.66 3.608; −12.16 3.609; −11.66 3.609; −11.16 3.610; −10.66 3.611; −10.16 3.611; −9.66 3.611; −9.16 3.606; −8.66 3.584; −8.16 3.478; −7.66 2.967; −7.16 1.604; −6.66 0.362; −6.16 −1.309; −5.66 −5.072; −5.16 −8.706; −4.66 −8.060; −4.16 −3.455; −3.66 0.474; −3.16 0.893; −2.66 −2.870; −2.16 −8.684; −1.66 −10.525; −1.16 −6.488; −0.66 −1.488; −0.16 0.982; 0.34 0.084; 0.84 −4.961; 1.34 −10.101; 1.84 −9.381; 2.34 −4.255; 2.84 0.143; 3.34 1.632; 3.84 −1.066; 4.34 −6.549; 4.84 −9.299; 5.34 −5.942; 5.84 −1.388; 6.34 0.688; 6.84 2.126; 7.34 3.477; 7.84 4.179; 8.34 4.323; 8.84 4.355; 9.34 4.363; 9.84 4.365; 10.34 4.366; 10.84 4.367; 11.34 4.368; 11.84 4.368; 12.34 4.369; 12.84 4.369; 13.34 4.370
```

The vacuum level, read 1.5 Å from the cell's edge, is 3.609 eV below the slab and 4.369 above it. It changes by 0.001 eV over the next 0.7 Å inward.

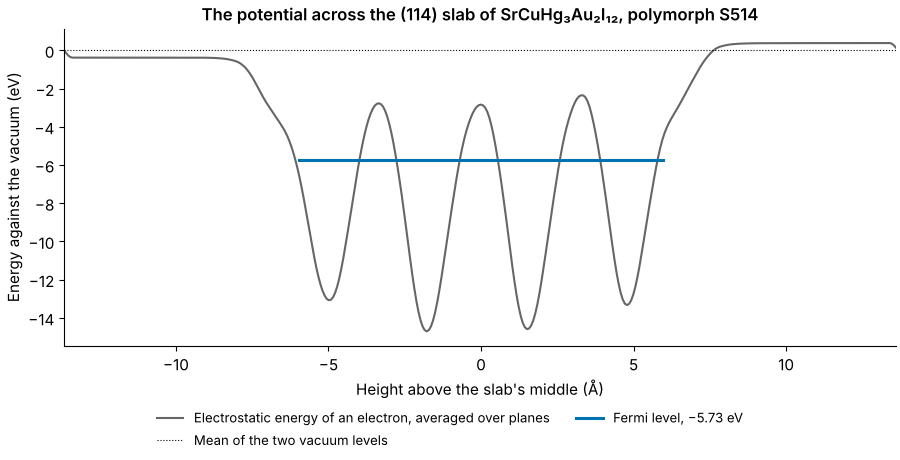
The potential across the (114) slab in r²SCAN+rVV10, with its Fermi level. The step at the cell's edge is the dipole correction.

```
 E-fermi :  -1.7367     XC(G=0):  -4.6145     alpha+bet : -4.0547
```

The slab's Fermi level is −1.737 eV, so its work function is 5.35 and 6.11 eV below and above.

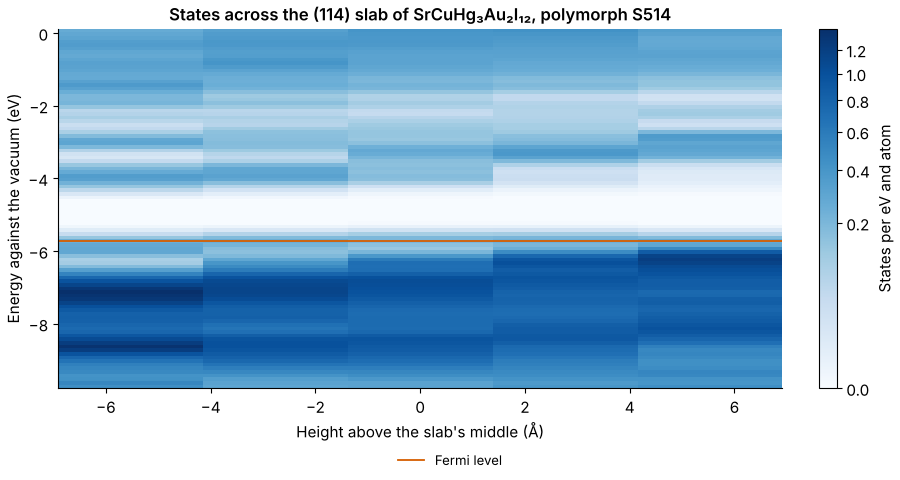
The density of states in slices across the (114) slab in r²SCAN+rVV10, counting only what lies within the atoms' spheres, with each atom shared between its two nearest slices. It comes from a 6×2×1 mesh with each level broadened by a Gaussian of 0.1 eV, so edges are blurred and a wide band can show false dips. The colour scale is stretched at its low end, so that faint states show.

## Result and limits

In r²SCAN+rVV10 the work function is 5.79 and 5.81 eV on the two sides of (012), 6.18 and 5.66 eV on the two sides of (010), 5.80 and 6.45 eV on the two sides of (001) and 5.35 and 6.11 eV on the two sides of (114). The faces are clean and in vacuum. Water, adsorbates or another termination add dipoles, which would move these levels. Spin–orbit coupling is left out. (114) is at PET-MAD's geometry, and has no error bar.
